# Valence photoemission: Sc2SnI8, polymorph F1

The nominal charges in Sc2SnI8 are Sc +3, Sn +2 and I -1.

An X-ray ejects a valence electron from close to a nucleus, where its orbital is much as in the free atom. So the spectrum is the density of filled states, with each element's s, p, d and f parts weighted by that atomic shell's cross-section: I(E) = Σ (σ/s) × D(E), with s the share that is explained below. The weights fall at different rates as the photons harden, so two photon energies tell the orbitals apart.

The states are from r²SCAN, at a cutoff of 500 eV, on the structure that r²SCAN+rVV10 relaxed, and are repeated in LAK, a meta-GGA of another design, for an error bar. Their energies are Kohn–Sham levels, which put localised bands at too small a binding energy. Spin–orbit splitting, satellites, lifetimes and the angle of emission are left out. Spectra are broadened to 0.6 eV at half height.

A cross-section is for a whole electron, while D(E) counts only the part of each state that lies inside the atoms' spheres. So each cross-section is divided by the share of the free atom's orbital that lies inside the same sphere. That is rough where the share is small, as for a cation's empty outer shells.

Nothing bound by more than 34 eV is shown.

Ordering of polymorph F1: F1-1, P-1, 22 atoms, standing for orderings with 100% of the polymorph's weight at 300 K.

For reference, ScI3 and SnI2 are relaxed in the same way and put through the same calculation. They made up the lowest mixture of competing phases at 0 K in the learned potential of the structure search. DFT may favour another mixture, so a sample that split could hold other phases, with other spectra.

The cross-sections are calculated for free atoms in their ground configurations, in the Hartree–Fock–Slater model, without relativity. For each electron of a shell l they are σ = (4π²αω/3)[l R(l − 1)² + (l + 1) R(l + 1)²]/(2l + 1), with R the radial dipole integral to the continuum. Each orbital is given the cross-section of the element's outermost shell of that kind. Where the filled s or p shell beneath is in the valence too, states within 6 eV of that deep band's peak are given the deep shell's cross-section instead. A d or f part with no such shell in the valence is mostly the neighbours' tails, and gets no weight.

| Shell | Level in the free atom (eV) | Barns per electron at 1.5 keV | Barns per electron at 6 keV | Radius set for the sphere (Å) | Share inside it |
| --- | --- | --- | --- | --- | --- |
| Sc 4s | -5.9 | 209 | 8.92 | 1.45 | 0.264 |
| Sc 4p | -3.3 | 49.7 | 0.668 | 1.45 | 0.0837 |
| Sc 3p | -39.2 | 1440 | 19 | 1.45 | 0.995 |
| Sc 3d | -7.2 | 56.9 | 0.169 | 1.45 | 0.907 |
| Sn 5s | -12.5 | 621 | 42.6 | 1.39 | 0.665 |
| Sn 5p | -6.0 | 393 | 17.3 | 1.39 | 0.398 |
| Sn 4d | -34.4 | 3640 | 48 | 1.39 | 0.995 |
| I 5s | -19.5 | 979 | 67.7 | 1.39 | 0.841 |
| I 5p | -10.0 | 768 | 36.1 | 1.39 | 0.669 |

## Sc2SnI8, polymorph F1, ordering F1-1

In r²SCAN, on a 4×4×2 mesh, the highest filled level is at 2.5927 eV. The settings and the last cycles are below, and then, as a sample of VASP's projections, those of the highest filled band at the first k-point. The atoms are 4 Sc, 2 Sn, 16 I, in that order.

```
ENCUT = 500
ISMEAR = 0
SIGMA = 0.03
METAGGA = R2SCAN
LORBIT = 1
RWIGS = 1.45 1.39 1.39

       N       E                     dE             d eps       ncg     rms          rms(c)
DAV:   8    -0.523963347321E+03    0.68063E-04   -0.21025E-04  5104   0.955E-02    0.100E-01
DAV:   9    -0.523963337618E+03    0.97038E-05   -0.25451E-05  3456   0.778E-02
   1 F= -.52396334E+03 E0= -.52396334E+03  d E =-.623304E-27

band    92 # energy    2.42418526 # occ.  2.00000000
ion      s     py     pz     px    dxy    dyz    dz2    dxz  x2-y2  fy3x2   fxyz   fyz2    fz3   fxz2   fzx2    fx3    tot
    1  0.001  0.000  0.000  0.000  0.002  0.000  0.000  0.000  0.000  0.000  0.000  0.000  0.000  0.000  0.000  0.000  0.004
    2  0.000  0.000  0.000  0.000  0.000  0.003  0.002  0.000  0.008  0.000  0.000  0.000  0.000  0.000  0.000  0.000  0.014
    3  0.001  0.000  0.000  0.000  0.002  0.000  0.000  0.000  0.000  0.000  0.000  0.000  0.000  0.000  0.000  0.000  0.004
    4  0.000  0.000  0.000  0.000  0.000  0.003  0.002  0.000  0.008  0.000  0.000  0.000  0.000  0.000  0.000  0.000  0.014
    5  0.074  0.000  0.002  0.000  0.000  0.000  0.000  0.000  0.000  0.000  0.000  0.000  0.000  0.000  0.000  0.000  0.077
    6  0.074  0.000  0.002  0.000  0.000  0.000  0.000  0.000  0.000  0.000  0.000  0.000  0.000  0.000  0.000  0.000  0.077
    7  0.001  0.004  0.036  0.024  0.000  0.000  0.000  0.000  0.000  0.000  0.000  0.000  0.000  0.000  0.000  0.000  0.065
    8  0.000  0.000  0.002  0.001  0.000  0.000  0.000  0.000  0.000  0.000  0.000  0.000  0.000  0.000  0.000  0.000  0.003
    9  0.001  0.035  0.012  0.007  0.000  0.000  0.000  0.000  0.000  0.000  0.000  0.000  0.000  0.000  0.000  0.000  0.055
   10  0.001  0.003  0.001  0.002  0.000  0.000  0.000  0.000  0.000  0.000  0.000  0.000  0.000  0.000  0.000  0.000  0.008
   11  0.001  0.016  0.018  0.010  0.000  0.000  0.000  0.000  0.000  0.000  0.000  0.000  0.000  0.000  0.000  0.000  0.045
   12  0.001  0.003  0.049  0.000  0.000  0.000  0.000  0.000  0.000  0.000  0.000  0.000  0.000  0.000  0.000  0.000  0.053
   13  0.001  0.035  0.012  0.007  0.000  0.000  0.000  0.000  0.000  0.000  0.000  0.000  0.000  0.000  0.000  0.000  0.055
   14  0.000  0.000  0.000  0.000  0.000  0.000  0.000  0.000  0.000  0.000  0.000  0.000  0.000  0.000  0.000  0.000  0.001
   15  0.000  0.000  0.000  0.000  0.000  0.000  0.000  0.000  0.000  0.000  0.000  0.000  0.000  0.000  0.000  0.000  0.001
   16  0.001  0.016  0.018  0.010  0.000  0.000  0.000  0.000  0.000  0.000  0.000  0.000  0.000  0.000  0.000  0.000  0.045
   17  0.000  0.000  0.002  0.001  0.000  0.000  0.000  0.000  0.000  0.000  0.000  0.000  0.000  0.000  0.000  0.000  0.003
   18  0.001  0.003  0.049  0.000  0.000  0.000  0.000  0.000  0.000  0.000  0.000  0.000  0.000  0.000  0.000  0.000  0.053
   19  0.001  0.003  0.001  0.002  0.000  0.000  0.000  0.000  0.000  0.000  0.000  0.000  0.000  0.000  0.000  0.000  0.008
   20  0.001  0.000  0.006  0.003  0.000  0.000  0.000  0.000  0.000  0.000  0.000  0.000  0.000  0.000  0.000  0.000  0.010
   21  0.001  0.000  0.006  0.003  0.000  0.000  0.000  0.000  0.000  0.000  0.000  0.000  0.000  0.000  0.000  0.000  0.010
   22  0.001  0.004  0.036  0.024  0.000  0.000  0.000  0.000  0.000  0.000  0.000  0.000  0.000  0.000  0.000  0.000  0.065
tot    0.162  0.123  0.252  0.094  0.005  0.008  0.006  0.001  0.016  0.000  0.001  0.000  0.000  0.001  0.001  0.000  0.670
```

In LAK, on a 4×4×2 mesh, the highest filled level is at 2.8183 eV. The settings and the last cycles are below, and then, as a sample of VASP's projections, those of the highest filled band at the first k-point. The atoms are 4 Sc, 2 Sn, 16 I, in that order.

```
ENCUT = 500
ISMEAR = 0
SIGMA = 0.03
METAGGA = LAK
LORBIT = 1
RWIGS = 1.45 1.39 1.39

       N       E                     dE             d eps       ncg     rms          rms(c)
DAV:  10     0.554667939643E+03    0.31858E-04   -0.40122E-05  3792   0.809E-02    0.243E-02
DAV:  11     0.554667941048E+03    0.14045E-05   -0.17888E-05  3384   0.962E-02
   1 F= 0.55466794E+03 E0= 0.55466794E+03  d E =-.662567E-36

band    92 # energy    2.65884219 # occ.  2.00000000
ion      s     py     pz     px    dxy    dyz    dz2    dxz  x2-y2  fy3x2   fxyz   fyz2    fz3   fxz2   fzx2    fx3    tot
    1  0.001  0.000  0.000  0.000  0.002  0.000  0.000  0.000  0.000  0.000  0.000  0.000  0.000  0.000  0.000  0.000  0.004
    2  0.000  0.000  0.000  0.000  0.000  0.003  0.002  0.000  0.008  0.000  0.000  0.000  0.000  0.000  0.000  0.000  0.014
    3  0.001  0.000  0.000  0.000  0.002  0.000  0.000  0.000  0.000  0.000  0.000  0.000  0.000  0.000  0.000  0.000  0.004
    4  0.000  0.000  0.000  0.000  0.000  0.003  0.002  0.000  0.008  0.000  0.000  0.000  0.000  0.000  0.000  0.000  0.014
    5  0.075  0.000  0.003  0.000  0.000  0.000  0.000  0.000  0.000  0.000  0.000  0.000  0.000  0.000  0.000  0.000  0.078
    6  0.075  0.000  0.003  0.000  0.000  0.000  0.000  0.000  0.000  0.000  0.000  0.000  0.000  0.000  0.000  0.000  0.078
    7  0.001  0.004  0.036  0.024  0.000  0.000  0.000  0.000  0.000  0.000  0.000  0.000  0.000  0.000  0.000  0.000  0.066
    8  0.000  0.000  0.002  0.001  0.000  0.000  0.000  0.000  0.000  0.000  0.000  0.000  0.000  0.000  0.000  0.000  0.003
    9  0.001  0.035  0.012  0.007  0.000  0.000  0.000  0.000  0.000  0.000  0.000  0.000  0.000  0.000  0.000  0.000  0.057
   10  0.001  0.003  0.001  0.002  0.000  0.000  0.000  0.000  0.000  0.000  0.000  0.000  0.000  0.000  0.000  0.000  0.007
   11  0.001  0.015  0.017  0.010  0.000  0.000  0.000  0.000  0.000  0.000  0.000  0.000  0.000  0.000  0.000  0.000  0.043
   12  0.001  0.002  0.047  0.000  0.000  0.000  0.000  0.000  0.000  0.000  0.000  0.000  0.000  0.000  0.000  0.000  0.051
   13  0.001  0.035  0.012  0.007  0.000  0.000  0.000  0.000  0.000  0.000  0.000  0.000  0.000  0.000  0.000  0.000  0.057
   14  0.000  0.000  0.000  0.000  0.000  0.000  0.000  0.000  0.000  0.000  0.000  0.000  0.000  0.000  0.000  0.000  0.001
   15  0.000  0.000  0.000  0.000  0.000  0.000  0.000  0.000  0.000  0.000  0.000  0.000  0.000  0.000  0.000  0.000  0.001
   16  0.001  0.015  0.017  0.010  0.000  0.000  0.000  0.000  0.000  0.000  0.000  0.000  0.000  0.000  0.000  0.000  0.043
   17  0.000  0.000  0.002  0.001  0.000  0.000  0.000  0.000  0.000  0.000  0.000  0.000  0.000  0.000  0.000  0.000  0.003
   18  0.001  0.002  0.047  0.000  0.000  0.000  0.000  0.000  0.000  0.000  0.000  0.000  0.000  0.000  0.000  0.000  0.051
   19  0.001  0.003  0.001  0.002  0.000  0.000  0.000  0.000  0.000  0.000  0.000  0.000  0.000  0.000  0.000  0.000  0.007
   20  0.001  0.000  0.005  0.003  0.000  0.000  0.000  0.000  0.000  0.000  0.000  0.000  0.000  0.000  0.000  0.000  0.009
   21  0.001  0.000  0.005  0.003  0.000  0.000  0.000  0.000  0.000  0.000  0.000  0.000  0.000  0.000  0.000  0.000  0.009
   22  0.001  0.004  0.036  0.024  0.000  0.000  0.000  0.000  0.000  0.000  0.000  0.000  0.000  0.000  0.000  0.000  0.066
tot    0.164  0.121  0.250  0.092  0.005  0.008  0.006  0.001  0.016  0.000  0.001  0.000  0.000  0.001  0.001  0.000  0.666
```

The filled states of r²SCAN, per eV and atom, summed from VASP's projections with a Gaussian of standard deviation 0.15 eV, and the two spectra in barns per eV and atom, are below. Rows with next to no filled states are left out.

| Binding energy (eV) | Sc s | Sc p | Sc d | Sn s | Sn p | Sn d | I s | I p | I d | At 1.5 keV | At 6 keV |
| --- | --- | --- | --- | --- | --- | --- | --- | --- | --- | --- | --- |
| -0.4 | 0.000 | 0.000 | 0.000 | 0.000 | 0.000 | 0.000 | 0.000 | 0.001 | 0.000 | 12.3 | 0.626 |
| -0.2 | 0.000 | 0.000 | 0.001 | 0.004 | 0.000 | 0.000 | 0.000 | 0.013 | 0.000 | 47.7 | 2.43 |
| 0.0 | 0.000 | 0.000 | 0.005 | 0.021 | 0.001 | 0.000 | 0.000 | 0.074 | 0.000 | 116 | 5.91 |
| 0.2 | 0.000 | 0.000 | 0.009 | 0.044 | 0.003 | 0.000 | 0.001 | 0.152 | 0.001 | 199 | 9.98 |
| 0.4 | 0.000 | 0.001 | 0.008 | 0.043 | 0.004 | 0.000 | 0.001 | 0.180 | 0.001 | 293 | 14.3 |
| 0.6 | 0.000 | 0.002 | 0.008 | 0.014 | 0.002 | 0.000 | 0.001 | 0.286 | 0.001 | 459 | 21.8 |
| 0.8 | 0.000 | 0.005 | 0.018 | 0.004 | 0.002 | 0.001 | 0.002 | 0.666 | 0.001 | 691 | 32.4 |
| 1.0 | 0.001 | 0.006 | 0.026 | 0.004 | 0.003 | 0.002 | 0.003 | 0.818 | 0.002 | 854 | 39.9 |
| 1.2 | 0.001 | 0.008 | 0.027 | 0.003 | 0.004 | 0.003 | 0.004 | 0.739 | 0.002 | 902 | 42 |
| 1.4 | 0.001 | 0.010 | 0.035 | 0.003 | 0.005 | 0.003 | 0.005 | 0.776 | 0.002 | 910 | 42.2 |
| 1.6 | 0.001 | 0.012 | 0.046 | 0.003 | 0.008 | 0.003 | 0.005 | 0.760 | 0.002 | 913 | 42.4 |
| 1.8 | 0.001 | 0.014 | 0.068 | 0.003 | 0.010 | 0.002 | 0.006 | 0.753 | 0.003 | 921 | 42.7 |
| 2.0 | 0.001 | 0.014 | 0.104 | 0.003 | 0.011 | 0.002 | 0.006 | 0.792 | 0.004 | 929 | 43.1 |
| 2.2 | 0.002 | 0.013 | 0.128 | 0.003 | 0.013 | 0.001 | 0.006 | 0.797 | 0.004 | 899 | 41.7 |
| 2.4 | 0.002 | 0.013 | 0.100 | 0.003 | 0.015 | 0.001 | 0.005 | 0.670 | 0.004 | 811 | 37.6 |
| 2.6 | 0.002 | 0.014 | 0.061 | 0.002 | 0.016 | 0.001 | 0.005 | 0.544 | 0.003 | 717 | 33.2 |
| 2.8 | 0.003 | 0.017 | 0.044 | 0.002 | 0.018 | 0.001 | 0.006 | 0.530 | 0.003 | 669 | 31 |
| 3.0 | 0.004 | 0.019 | 0.036 | 0.001 | 0.019 | 0.001 | 0.006 | 0.543 | 0.002 | 651 | 30.2 |
| 3.2 | 0.009 | 0.016 | 0.026 | 0.001 | 0.023 | 0.001 | 0.008 | 0.499 | 0.002 | 626 | 29.1 |
| 3.4 | 0.023 | 0.010 | 0.017 | 0.001 | 0.024 | 0.001 | 0.012 | 0.458 | 0.002 | 584 | 27.3 |
| 3.6 | 0.037 | 0.005 | 0.012 | 0.001 | 0.021 | 0.000 | 0.014 | 0.430 | 0.002 | 503 | 23.6 |
| 3.8 | 0.034 | 0.002 | 0.007 | 0.000 | 0.010 | 0.000 | 0.008 | 0.295 | 0.001 | 353 | 16.6 |
| 4.0 | 0.011 | 0.000 | 0.002 | 0.000 | 0.002 | 0.000 | 0.002 | 0.088 | 0.000 | 177 | 8.32 |
| 4.2 | 0.001 | 0.000 | 0.000 | 0.000 | 0.000 | 0.000 | 0.000 | 0.007 | 0.000 | 57.4 | 2.69 |
| 6.0 | 0.000 | 0.000 | 0.000 | 0.001 | 0.000 | 0.000 | 0.000 | 0.000 | 0.000 | 19.2 | 1.23 |
| 6.2 | 0.000 | 0.000 | 0.000 | 0.019 | 0.000 | 0.000 | 0.003 | 0.005 | 0.000 | 71.1 | 4.55 |
| 6.4 | 0.000 | 0.000 | 0.000 | 0.137 | 0.000 | 0.000 | 0.017 | 0.035 | 0.001 | 144 | 9.19 |
| 6.6 | 0.000 | 0.000 | 0.001 | 0.182 | 0.000 | 0.000 | 0.021 | 0.047 | 0.002 | 159 | 10.2 |
| 6.8 | 0.000 | 0.000 | 0.000 | 0.046 | 0.000 | 0.000 | 0.005 | 0.012 | 0.001 | 96.4 | 6.16 |
| 7.0 | 0.000 | 0.000 | 0.000 | 0.002 | 0.000 | 0.000 | 0.000 | 0.001 | 0.000 | 32 | 2.04 |
| 11.6 | 0.000 | 0.000 | 0.000 | 0.000 | 0.000 | 0.000 | 0.005 | 0.000 | 0.000 | 133 | 9.15 |
| 11.8 | 0.000 | 0.001 | 0.001 | 0.000 | 0.000 | 0.000 | 0.157 | 0.000 | 0.000 | 510 | 35.1 |
| 12.0 | 0.001 | 0.005 | 0.008 | 0.001 | 0.001 | 0.001 | 1.077 | 0.002 | 0.000 | 1130 | 77.7 |
| 12.2 | 0.002 | 0.010 | 0.011 | 0.003 | 0.002 | 0.002 | 1.795 | 0.003 | 0.000 | 1510 | 104 |
| 12.4 | 0.003 | 0.007 | 0.004 | 0.004 | 0.002 | 0.001 | 1.167 | 0.003 | 0.000 | 1320 | 91 |
| 12.6 | 0.005 | 0.002 | 0.001 | 0.005 | 0.001 | 0.000 | 0.627 | 0.002 | 0.000 | 863 | 59.4 |
| 12.8 | 0.005 | 0.001 | 0.000 | 0.005 | 0.001 | 0.000 | 0.355 | 0.002 | 0.000 | 473 | 32.6 |
| 13.0 | 0.002 | 0.000 | 0.000 | 0.002 | 0.000 | 0.000 | 0.122 | 0.001 | 0.000 | 215 | 14.8 |
| 13.2 | 0.000 | 0.000 | 0.000 | 0.000 | 0.000 | 0.000 | 0.015 | 0.000 | 0.000 | 72 | 4.95 |
| 13.4 | 0.000 | 0.000 | 0.000 | 0.000 | 0.000 | 0.000 | 0.001 | 0.000 | 0.000 | 15.8 | 1.09 |
| 21.2 | 0.000 | 0.000 | 0.000 | 0.000 | 0.000 | 0.037 | 0.000 | 0.000 | 0.000 | 1210 | 15.9 |
| 21.4 | 0.000 | 0.000 | 0.000 | 0.000 | 0.000 | 0.712 | 0.000 | 0.000 | 0.000 | 3360 | 44.3 |
| 21.6 | 0.000 | 0.000 | 0.000 | 0.000 | 0.000 | 2.311 | 0.000 | 0.000 | 0.000 | 5070 | 66.7 |
| 21.8 | 0.000 | 0.000 | 0.000 | 0.000 | 0.000 | 1.279 | 0.000 | 0.000 | 0.000 | 4120 | 54.3 |
| 22.0 | 0.000 | 0.000 | 0.000 | 0.000 | 0.000 | 0.121 | 0.000 | 0.000 | 0.000 | 1820 | 23.9 |
| 22.2 | 0.000 | 0.000 | 0.000 | 0.000 | 0.000 | 0.002 | 0.000 | 0.000 | 0.000 | 432 | 5.69 |
| 29.2 | 0.000 | 0.009 | 0.000 | 0.000 | 0.000 | 0.000 | 0.000 | 0.000 | 0.000 | 314 | 4.16 |
| 29.4 | 0.000 | 0.327 | 0.000 | 0.000 | 0.000 | 0.000 | 0.000 | 0.000 | 0.000 | 1110 | 14.7 |
| 29.6 | 0.000 | 2.068 | 0.000 | 0.000 | 0.000 | 0.000 | 0.001 | 0.000 | 0.000 | 2140 | 28.3 |
| 29.8 | 0.000 | 2.350 | 0.000 | 0.000 | 0.000 | 0.000 | 0.001 | 0.000 | 0.000 | 2240 | 29.6 |
| 30.0 | 0.000 | 0.478 | 0.000 | 0.000 | 0.000 | 0.000 | 0.000 | 0.000 | 0.000 | 1270 | 16.8 |
| 30.2 | 0.000 | 0.017 | 0.000 | 0.000 | 0.000 | 0.000 | 0.000 | 0.000 | 0.000 | 394 | 5.21 |

The peaks at 1.5 keV are below. A peak's place in LAK is the energy that has the same share of the electrons above it.

| Phase | Binding energy (eV) | In LAK (eV) | Height (b/eV per atom) | Made of |
| --- | --- | --- | --- | --- |
| F1-1 | 2.0 ± 0.1 | 2.1 | 929 | I p 95% |
| F1-1 | 6.5 ± 0.1 | 6.6 | 163 | Sn s 68%, I p 22%, I s 10% |
| F1-1 | 12.2 ± <0.1 | 12.2 | 1510 | I s 99% |
| F1-1 | 21.6 ± 0.2 | 21.8 | 5070 | Sn d 100% |
| F1-1 | 29.7 ± 0.4 | 30.1 | 2360 | Sc p 100% |

## ScI3, a competing phase

In r²SCAN, on a 5×5×4 mesh, the highest filled level is at 2.3445 eV. The settings and the last cycles are below, and then, as a sample of VASP's projections, those of the highest filled band at the first k-point. The atoms are 2 Sc, 6 I, in that order.

```
ENCUT = 500
ISMEAR = 0
SIGMA = 0.03
METAGGA = R2SCAN
LORBIT = 1
RWIGS = 1.45 1.39

       N       E                     dE             d eps       ncg     rms          rms(c)
DAV:   6    -0.186556697752E+03   -0.66185E-04   -0.65962E-04  5960   0.151E-01    0.102E-01
DAV:   7    -0.186556702082E+03   -0.43300E-05   -0.42903E-05  4720   0.382E-02
   1 F= -.18655670E+03 E0= -.18655670E+03  d E =-.991382E-14

band    32 # energy    2.34453885 # occ.  2.00000000
ion      s     py     pz     px    dxy    dyz    dz2    dxz  x2-y2  fy3x2   fxyz   fyz2    fz3   fxz2   fzx2    fx3    tot
    1  0.000  0.000  0.003  0.000  0.000  0.000  0.000  0.000  0.000  0.000  0.000  0.000  0.002  0.000  0.000  0.002  0.007
    2  0.000  0.000  0.003  0.000  0.000  0.000  0.000  0.000  0.000  0.000  0.000  0.000  0.002  0.000  0.000  0.002  0.007
    3  0.000  0.001  0.109  0.000  0.000  0.000  0.000  0.000  0.000  0.000  0.000  0.000  0.000  0.000  0.000  0.000  0.110
    4  0.000  0.000  0.109  0.000  0.000  0.000  0.000  0.000  0.000  0.000  0.000  0.000  0.000  0.000  0.000  0.000  0.110
    5  0.000  0.000  0.109  0.001  0.000  0.000  0.000  0.000  0.000  0.000  0.000  0.000  0.000  0.000  0.000  0.000  0.110
    6  0.000  0.001  0.109  0.000  0.000  0.000  0.000  0.000  0.000  0.000  0.000  0.000  0.000  0.000  0.000  0.000  0.110
    7  0.000  0.000  0.109  0.001  0.000  0.000  0.000  0.000  0.000  0.000  0.000  0.000  0.000  0.000  0.000  0.000  0.110
    8  0.000  0.000  0.109  0.000  0.000  0.000  0.000  0.000  0.000  0.000  0.000  0.000  0.000  0.000  0.000  0.000  0.110
tot    0.000  0.002  0.659  0.002  0.000  0.000  0.000  0.000  0.000  0.000  0.000  0.000  0.004  0.000  0.000  0.004  0.672
```

In LAK, on a 5×5×4 mesh, the highest filled level is at 2.5232 eV. The settings and the last cycles are below, and then, as a sample of VASP's projections, those of the highest filled band at the first k-point. The atoms are 2 Sc, 6 I, in that order.

```
ENCUT = 500
ISMEAR = 0
SIGMA = 0.03
METAGGA = LAK
LORBIT = 1
RWIGS = 1.45 1.39

       N       E                     dE             d eps       ncg     rms          rms(c)
DAV:   7     0.183649830622E+03   -0.71646E-04   -0.19725E-04  5304   0.999E-02    0.181E-02
DAV:   8     0.183649828694E+03   -0.19277E-05   -0.10606E-05  2872   0.677E-02
   1 F= 0.18364983E+03 E0= 0.18364983E+03  d E =-.486188E-31

band    32 # energy    2.52323960 # occ.  2.00000000
ion      s     py     pz     px    dxy    dyz    dz2    dxz  x2-y2  fy3x2   fxyz   fyz2    fz3   fxz2   fzx2    fx3    tot
    1  0.000  0.000  0.004  0.000  0.000  0.000  0.000  0.000  0.000  0.000  0.000  0.000  0.002  0.000  0.000  0.002  0.007
    2  0.000  0.000  0.004  0.000  0.000  0.000  0.000  0.000  0.000  0.000  0.000  0.000  0.002  0.000  0.000  0.002  0.007
    3  0.000  0.001  0.108  0.000  0.000  0.000  0.000  0.000  0.000  0.000  0.000  0.000  0.000  0.000  0.000  0.000  0.109
    4  0.000  0.000  0.108  0.000  0.000  0.000  0.000  0.000  0.000  0.000  0.000  0.000  0.000  0.000  0.000  0.000  0.109
    5  0.000  0.000  0.108  0.001  0.000  0.000  0.000  0.000  0.000  0.000  0.000  0.000  0.000  0.000  0.000  0.000  0.109
    6  0.000  0.001  0.108  0.000  0.000  0.000  0.000  0.000  0.000  0.000  0.000  0.000  0.000  0.000  0.000  0.000  0.109
    7  0.000  0.000  0.108  0.001  0.000  0.000  0.000  0.000  0.000  0.000  0.000  0.000  0.000  0.000  0.000  0.000  0.109
    8  0.000  0.000  0.108  0.000  0.000  0.000  0.000  0.000  0.000  0.000  0.000  0.000  0.000  0.000  0.000  0.000  0.109
tot    0.001  0.002  0.653  0.002  0.000  0.000  0.000  0.000  0.000  0.000  0.000  0.000  0.004  0.000  0.000  0.004  0.667
```

The filled states of r²SCAN, per eV and atom, summed from VASP's projections with a Gaussian of standard deviation 0.15 eV, and the two spectra in barns per eV and atom, are below. Rows with next to no filled states are left out.

| Binding energy (eV) | Sc s | Sc p | Sc d | Sc f | I s | I p | I d | At 1.5 keV | At 6 keV |
| --- | --- | --- | --- | --- | --- | --- | --- | --- | --- |
| -0.4 | 0.000 | 0.000 | 0.000 | 0.000 | 0.000 | 0.001 | 0.000 | 23.9 | 1.12 |
| -0.2 | 0.000 | 0.000 | 0.000 | 0.000 | 0.000 | 0.023 | 0.000 | 109 | 5.12 |
| 0.0 | 0.000 | 0.002 | 0.004 | 0.002 | 0.000 | 0.192 | 0.000 | 319 | 14.9 |
| 0.2 | 0.000 | 0.006 | 0.018 | 0.004 | 0.001 | 0.575 | 0.001 | 626 | 29.3 |
| 0.4 | 0.001 | 0.008 | 0.035 | 0.004 | 0.003 | 0.873 | 0.003 | 881 | 41.2 |
| 0.6 | 0.002 | 0.010 | 0.041 | 0.004 | 0.004 | 0.919 | 0.004 | 966 | 45.2 |
| 0.8 | 0.002 | 0.012 | 0.043 | 0.004 | 0.004 | 0.749 | 0.003 | 925 | 43.2 |
| 1.0 | 0.001 | 0.015 | 0.055 | 0.003 | 0.005 | 0.730 | 0.004 | 886 | 41.3 |
| 1.2 | 0.001 | 0.019 | 0.072 | 0.003 | 0.006 | 0.748 | 0.004 | 900 | 41.9 |
| 1.4 | 0.003 | 0.017 | 0.112 | 0.003 | 0.008 | 0.797 | 0.004 | 941 | 43.7 |
| 1.6 | 0.004 | 0.016 | 0.166 | 0.003 | 0.007 | 0.871 | 0.006 | 953 | 44.2 |
| 1.8 | 0.003 | 0.015 | 0.165 | 0.002 | 0.005 | 0.772 | 0.006 | 890 | 41.2 |
| 2.0 | 0.003 | 0.019 | 0.113 | 0.001 | 0.006 | 0.650 | 0.005 | 775 | 35.8 |
| 2.2 | 0.003 | 0.020 | 0.066 | 0.001 | 0.006 | 0.510 | 0.004 | 682 | 31.5 |
| 2.4 | 0.004 | 0.022 | 0.053 | 0.001 | 0.006 | 0.513 | 0.003 | 670 | 31 |
| 2.6 | 0.006 | 0.028 | 0.057 | 0.001 | 0.008 | 0.640 | 0.003 | 704 | 32.6 |
| 2.8 | 0.016 | 0.027 | 0.043 | 0.000 | 0.011 | 0.618 | 0.003 | 680 | 31.6 |
| 3.0 | 0.031 | 0.014 | 0.021 | 0.000 | 0.014 | 0.441 | 0.002 | 576 | 26.9 |
| 3.2 | 0.044 | 0.003 | 0.013 | 0.000 | 0.012 | 0.336 | 0.002 | 457 | 21.5 |
| 3.4 | 0.047 | 0.001 | 0.011 | 0.000 | 0.009 | 0.307 | 0.002 | 330 | 15.5 |
| 3.6 | 0.015 | 0.000 | 0.004 | 0.000 | 0.003 | 0.100 | 0.001 | 179 | 8.39 |
| 3.8 | 0.001 | 0.000 | 0.000 | 0.000 | 0.000 | 0.008 | 0.000 | 61.4 | 2.88 |
| 11.2 | 0.000 | 0.000 | 0.000 | 0.000 | 0.019 | 0.000 | 0.000 | 253 | 17.5 |
| 11.4 | 0.000 | 0.002 | 0.004 | 0.000 | 0.401 | 0.001 | 0.000 | 807 | 55.6 |
| 11.6 | 0.001 | 0.012 | 0.016 | 0.002 | 1.727 | 0.003 | 0.000 | 1480 | 102 |
| 11.8 | 0.004 | 0.015 | 0.012 | 0.002 | 1.828 | 0.004 | 0.000 | 1610 | 111 |
| 12.0 | 0.006 | 0.006 | 0.003 | 0.001 | 0.822 | 0.003 | 0.000 | 1160 | 79.7 |
| 12.2 | 0.008 | 0.002 | 0.000 | 0.000 | 0.446 | 0.002 | 0.000 | 644 | 44.3 |
| 12.4 | 0.005 | 0.001 | 0.000 | 0.000 | 0.225 | 0.001 | 0.000 | 315 | 21.6 |
| 12.6 | 0.001 | 0.000 | 0.000 | 0.000 | 0.048 | 0.000 | 0.000 | 124 | 8.54 |
| 12.8 | 0.000 | 0.000 | 0.000 | 0.000 | 0.003 | 0.000 | 0.000 | 34 | 2.33 |
| 28.6 | 0.000 | 0.001 | 0.000 | 0.000 | 0.000 | 0.000 | 0.000 | 155 | 2.05 |
| 28.8 | 0.000 | 0.064 | 0.000 | 0.000 | 0.000 | 0.000 | 0.000 | 790 | 10.5 |
| 29.0 | 0.000 | 1.194 | 0.000 | 0.000 | 0.000 | 0.000 | 0.000 | 2180 | 28.8 |
| 29.2 | 0.000 | 3.762 | 0.000 | 0.000 | 0.001 | 0.001 | 0.000 | 3250 | 42.9 |
| 29.4 | 0.000 | 2.011 | 0.000 | 0.000 | 0.001 | 0.000 | 0.000 | 2610 | 34.5 |
| 29.6 | 0.000 | 0.182 | 0.000 | 0.000 | 0.000 | 0.000 | 0.000 | 1140 | 15 |
| 29.8 | 0.000 | 0.003 | 0.000 | 0.000 | 0.000 | 0.000 | 0.000 | 267 | 3.53 |

The peaks at 1.5 keV are below. A peak's place in LAK is the energy that has the same share of the electrons above it.

| Phase | Binding energy (eV) | In LAK (eV) | Height (b/eV per atom) | Made of |
| --- | --- | --- | --- | --- |
| ScI3 | 0.6 ± <0.1 | 0.6 | 966 | I p 99% |
| ScI3 | 1.5 ± <0.1 | 1.5 | 955 | I p 97% |
| ScI3 | 11.7 ± <0.1 | 11.7 | 1640 | I s 99% |
| ScI3 | 29.2 ± 0.4 | 29.6 | 3250 | Sc p 100% |

## SnI2, a competing phase

In r²SCAN, on a 7×7×1 mesh, the highest filled level is at 2.5767 eV. The settings and the last cycles are below, and then, as a sample of VASP's projections, those of the highest filled band at the first k-point. The atoms are 10 Sn, 20 I, in that order.

```
ENCUT = 500
ISMEAR = 0
SIGMA = 0.03
METAGGA = R2SCAN
LORBIT = 1
RWIGS = 1.39 1.39

       N       E                     dE             d eps       ncg     rms          rms(c)
DAV:   4    -0.754631149055E+03    0.12617E-04   -0.28921E-05  2056   0.740E-02    0.103E-02
DAV:   5    -0.754631146301E+03    0.27539E-05   -0.14409E-05  2056   0.686E-02
   1 F= -.75463115E+03 E0= -.75463115E+03  d E =-.112722E-16

band   140 # energy    2.57667986 # occ.  2.00000000
ion      s     py     pz     px    dxy    dyz    dz2    dxz  x2-y2  fy3x2   fxyz   fyz2    fz3   fxz2   fzx2    fx3    tot
    1  0.021  0.000  0.000  0.000  0.000  0.000  0.001  0.000  0.000  0.000  0.000  0.000  0.000  0.000  0.000  0.000  0.021
    2  0.016  0.000  0.000  0.000  0.000  0.000  0.000  0.000  0.000  0.000  0.000  0.000  0.000  0.000  0.000  0.000  0.017
    3  0.018  0.000  0.000  0.000  0.000  0.000  0.000  0.000  0.000  0.000  0.000  0.000  0.000  0.000  0.000  0.000  0.018
    4  0.016  0.000  0.000  0.000  0.000  0.000  0.000  0.000  0.000  0.000  0.000  0.000  0.000  0.000  0.000  0.000  0.016
    5  0.020  0.000  0.000  0.000  0.000  0.000  0.000  0.000  0.000  0.000  0.000  0.000  0.000  0.000  0.000  0.000  0.020
    6  0.017  0.000  0.000  0.000  0.000  0.000  0.000  0.000  0.000  0.000  0.000  0.000  0.000  0.000  0.000  0.000  0.018
    7  0.021  0.000  0.000  0.000  0.000  0.000  0.001  0.000  0.000  0.000  0.000  0.000  0.000  0.000  0.000  0.000  0.021
    8  0.016  0.000  0.000  0.000  0.000  0.000  0.000  0.000  0.000  0.000  0.000  0.000  0.000  0.000  0.000  0.000  0.016
    9  0.018  0.000  0.000  0.000  0.000  0.000  0.000  0.000  0.000  0.000  0.000  0.000  0.000  0.000  0.000  0.000  0.018
   10  0.019  0.000  0.000  0.000  0.000  0.000  0.000  0.000  0.000  0.000  0.000  0.000  0.000  0.000  0.000  0.000  0.020
   11  0.000  0.000  0.022  0.000  0.000  0.000  0.000  0.000  0.000  0.000  0.000  0.000  0.000  0.000  0.000  0.000  0.022
   12  0.000  0.000  0.027  0.000  0.000  0.000  0.000  0.000  0.000  0.000  0.000  0.000  0.000  0.000  0.000  0.000  0.028
   13  0.000  0.000  0.026  0.000  0.000  0.000  0.000  0.000  0.000  0.000  0.000  0.000  0.000  0.000  0.000  0.000  0.026
   14  0.000  0.000  0.028  0.000  0.000  0.000  0.000  0.000  0.000  0.000  0.000  0.000  0.000  0.000  0.000  0.000  0.028
   15  0.000  0.000  0.022  0.000  0.000  0.000  0.000  0.000  0.000  0.000  0.000  0.000  0.000  0.000  0.000  0.000  0.022
   16  0.000  0.000  0.021  0.000  0.000  0.000  0.000  0.000  0.000  0.000  0.000  0.000  0.000  0.000  0.000  0.000  0.021
   17  0.000  0.000  0.023  0.000  0.000  0.000  0.000  0.000  0.000  0.000  0.000  0.000  0.000  0.000  0.000  0.000  0.023
   18  0.000  0.000  0.021  0.000  0.000  0.000  0.000  0.000  0.000  0.000  0.000  0.000  0.000  0.000  0.000  0.000  0.022
   19  0.000  0.000  0.022  0.000  0.000  0.000  0.000  0.000  0.000  0.000  0.000  0.000  0.000  0.000  0.000  0.000  0.023
   20  0.000  0.000  0.028  0.000  0.000  0.000  0.000  0.000  0.000  0.000  0.000  0.000  0.000  0.000  0.000  0.000  0.029
   21  0.000  0.000  0.025  0.000  0.000  0.000  0.000  0.000  0.000  0.000  0.000  0.000  0.000  0.000  0.000  0.000  0.025
   22  0.000  0.000  0.025  0.000  0.000  0.000  0.000  0.000  0.000  0.000  0.000  0.000  0.000  0.000  0.000  0.000  0.025
   23  0.000  0.000  0.023  0.000  0.000  0.000  0.000  0.000  0.000  0.000  0.000  0.000  0.000  0.000  0.000  0.000  0.024
   24  0.000  0.000  0.027  0.000  0.000  0.000  0.000  0.000  0.000  0.000  0.000  0.000  0.000  0.000  0.000  0.000  0.027
   25  0.000  0.000  0.028  0.000  0.000  0.000  0.000  0.000  0.000  0.000  0.000  0.000  0.000  0.000  0.000  0.000  0.028
   26  0.000  0.000  0.026  0.000  0.000  0.000  0.000  0.000  0.000  0.000  0.000  0.000  0.000  0.000  0.000  0.000  0.026
   27  0.000  0.000  0.021  0.000  0.000  0.000  0.000  0.000  0.000  0.000  0.000  0.000  0.000  0.000  0.000  0.000  0.022
   28  0.000  0.000  0.024  0.000  0.000  0.000  0.000  0.000  0.000  0.000  0.000  0.000  0.000  0.000  0.000  0.000  0.024
   29  0.000  0.000  0.028  0.000  0.000  0.000  0.000  0.000  0.000  0.000  0.000  0.000  0.000  0.000  0.000  0.000  0.029
   30  0.000  0.000  0.023  0.000  0.000  0.000  0.000  0.000  0.000  0.000  0.000  0.000  0.000  0.000  0.000  0.000  0.024
tot    0.187  0.000  0.489  0.000  0.000  0.000  0.007  0.000  0.000  0.001  0.000  0.000  0.000  0.000  0.000  0.000  0.685
```

In LAK, on a 7×7×1 mesh, the highest filled level is at 2.8356 eV. The settings and the last cycles are below, and then, as a sample of VASP's projections, those of the highest filled band at the first k-point. The atoms are 10 Sn, 20 I, in that order.

```
ENCUT = 500
ISMEAR = 0
SIGMA = 0.03
METAGGA = LAK
LORBIT = 1
RWIGS = 1.39 1.39

       N       E                     dE             d eps       ncg     rms          rms(c)
DAV:   7     0.936720459699E+03    0.60269E-04   -0.11931E-05  2080   0.515E-02    0.166E-01
DAV:   8     0.936720452141E+03   -0.75581E-05   -0.74834E-06  2080   0.490E-02
   1 F= 0.93672045E+03 E0= 0.93672045E+03  d E =-.710382E-13

band   140 # energy    2.83564354 # occ.  2.00000000
ion      s     py     pz     px    dxy    dyz    dz2    dxz  x2-y2  fy3x2   fxyz   fyz2    fz3   fxz2   fzx2    fx3    tot
    1  0.017  0.000  0.000  0.000  0.000  0.000  0.000  0.000  0.000  0.000  0.000  0.000  0.000  0.000  0.000  0.000  0.018
    2  0.019  0.000  0.000  0.000  0.000  0.000  0.000  0.000  0.000  0.000  0.000  0.000  0.000  0.000  0.000  0.000  0.020
    3  0.018  0.000  0.000  0.000  0.000  0.000  0.000  0.000  0.000  0.000  0.000  0.000  0.000  0.000  0.000  0.000  0.018
    4  0.018  0.000  0.000  0.000  0.000  0.000  0.000  0.000  0.000  0.000  0.000  0.000  0.000  0.000  0.000  0.000  0.018
    5  0.018  0.000  0.000  0.000  0.000  0.000  0.000  0.000  0.000  0.000  0.000  0.000  0.000  0.000  0.000  0.000  0.018
    6  0.019  0.000  0.000  0.000  0.000  0.000  0.000  0.000  0.000  0.000  0.000  0.000  0.000  0.000  0.000  0.000  0.019
    7  0.018  0.000  0.000  0.000  0.000  0.000  0.000  0.000  0.000  0.000  0.000  0.000  0.000  0.000  0.000  0.000  0.018
    8  0.019  0.000  0.000  0.000  0.000  0.000  0.000  0.000  0.000  0.000  0.000  0.000  0.000  0.000  0.000  0.000  0.019
    9  0.018  0.000  0.000  0.000  0.000  0.000  0.000  0.000  0.000  0.000  0.000  0.000  0.000  0.000  0.000  0.000  0.018
   10  0.018  0.000  0.000  0.000  0.000  0.000  0.000  0.000  0.000  0.000  0.000  0.000  0.000  0.000  0.000  0.000  0.018
   11  0.000  0.000  0.024  0.000  0.000  0.000  0.000  0.000  0.000  0.000  0.000  0.000  0.000  0.000  0.000  0.000  0.025
   12  0.000  0.000  0.024  0.000  0.000  0.000  0.000  0.000  0.000  0.000  0.000  0.000  0.000  0.000  0.000  0.000  0.024
   13  0.000  0.000  0.024  0.000  0.000  0.000  0.000  0.000  0.000  0.000  0.000  0.000  0.000  0.000  0.000  0.000  0.024
   14  0.000  0.000  0.023  0.000  0.000  0.000  0.000  0.000  0.000  0.000  0.000  0.000  0.000  0.000  0.000  0.000  0.024
   15  0.000  0.000  0.026  0.000  0.000  0.000  0.000  0.000  0.000  0.000  0.000  0.000  0.000  0.000  0.000  0.000  0.026
   16  0.000  0.000  0.025  0.000  0.000  0.000  0.000  0.000  0.000  0.000  0.000  0.000  0.000  0.000  0.000  0.000  0.025
   17  0.000  0.000  0.026  0.000  0.000  0.000  0.000  0.000  0.000  0.000  0.000  0.000  0.000  0.000  0.000  0.000  0.026
   18  0.000  0.000  0.024  0.000  0.000  0.000  0.000  0.000  0.000  0.000  0.000  0.000  0.000  0.000  0.000  0.000  0.025
   19  0.000  0.000  0.026  0.000  0.000  0.000  0.000  0.000  0.000  0.000  0.000  0.000  0.000  0.000  0.000  0.000  0.026
   20  0.000  0.000  0.024  0.000  0.000  0.000  0.000  0.000  0.000  0.000  0.000  0.000  0.000  0.000  0.000  0.000  0.024
   21  0.000  0.000  0.024  0.000  0.000  0.000  0.000  0.000  0.000  0.000  0.000  0.000  0.000  0.000  0.000  0.000  0.024
   22  0.000  0.000  0.024  0.000  0.000  0.000  0.000  0.000  0.000  0.000  0.000  0.000  0.000  0.000  0.000  0.000  0.025
   23  0.000  0.000  0.024  0.000  0.000  0.000  0.000  0.000  0.000  0.000  0.000  0.000  0.000  0.000  0.000  0.000  0.024
   24  0.000  0.000  0.024  0.000  0.000  0.000  0.000  0.000  0.000  0.000  0.000  0.000  0.000  0.000  0.000  0.000  0.024
   25  0.000  0.000  0.024  0.000  0.000  0.000  0.000  0.000  0.000  0.000  0.000  0.000  0.000  0.000  0.000  0.000  0.024
   26  0.000  0.000  0.024  0.000  0.000  0.000  0.000  0.000  0.000  0.000  0.000  0.000  0.000  0.000  0.000  0.000  0.024
   27  0.000  0.000  0.025  0.000  0.000  0.000  0.000  0.000  0.000  0.000  0.000  0.000  0.000  0.000  0.000  0.000  0.026
   28  0.000  0.000  0.025  0.000  0.000  0.000  0.000  0.000  0.000  0.000  0.000  0.000  0.000  0.000  0.000  0.000  0.025
   29  0.000  0.000  0.024  0.000  0.000  0.000  0.000  0.000  0.000  0.000  0.000  0.000  0.000  0.000  0.000  0.000  0.025
   30  0.000  0.000  0.025  0.000  0.000  0.000  0.000  0.000  0.000  0.000  0.000  0.000  0.000  0.000  0.000  0.000  0.026
tot    0.187  0.000  0.488  0.000  0.000  0.000  0.007  0.000  0.000  0.001  0.000  0.000  0.000  0.000  0.000  0.000  0.683
```

The filled states of r²SCAN, per eV and atom, summed from VASP's projections with a Gaussian of standard deviation 0.15 eV, and the two spectra in barns per eV and atom, are below. Rows with next to no filled states are left out.

| Binding energy (eV) | Sn s | Sn p | Sn d | I s | I p | I d | At 1.5 keV | At 6 keV |
| --- | --- | --- | --- | --- | --- | --- | --- | --- |
| -0.2 | 0.002 | 0.000 | 0.000 | 0.000 | 0.005 | 0.000 | 54.3 | 2.8 |
| 0.0 | 0.022 | 0.001 | 0.000 | 0.001 | 0.064 | 0.000 | 181 | 9.33 |
| 0.2 | 0.095 | 0.002 | 0.001 | 0.002 | 0.275 | 0.001 | 384 | 19.7 |
| 0.4 | 0.153 | 0.004 | 0.001 | 0.003 | 0.445 | 0.002 | 541 | 27.8 |
| 0.6 | 0.149 | 0.004 | 0.002 | 0.002 | 0.428 | 0.003 | 532 | 27.3 |
| 0.8 | 0.086 | 0.002 | 0.001 | 0.002 | 0.238 | 0.002 | 389 | 19.9 |
| 1.0 | 0.029 | 0.001 | 0.001 | 0.001 | 0.089 | 0.001 | 295 | 14.5 |
| 1.2 | 0.010 | 0.002 | 0.003 | 0.001 | 0.194 | 0.000 | 431 | 20 |
| 1.4 | 0.002 | 0.007 | 0.010 | 0.002 | 0.672 | 0.000 | 768 | 35.1 |
| 1.6 | 0.004 | 0.016 | 0.015 | 0.004 | 1.025 | 0.001 | 1060 | 48.5 |
| 1.8 | 0.006 | 0.031 | 0.013 | 0.005 | 0.986 | 0.001 | 1130 | 51.6 |
| 2.0 | 0.007 | 0.040 | 0.010 | 0.005 | 0.838 | 0.002 | 1010 | 46.2 |
| 2.2 | 0.005 | 0.043 | 0.006 | 0.004 | 0.591 | 0.001 | 832 | 38.4 |
| 2.4 | 0.003 | 0.056 | 0.003 | 0.004 | 0.510 | 0.002 | 740 | 34.4 |
| 2.6 | 0.005 | 0.079 | 0.002 | 0.006 | 0.585 | 0.002 | 737 | 34.4 |
| 2.8 | 0.004 | 0.086 | 0.002 | 0.007 | 0.581 | 0.002 | 734 | 34.3 |
| 3.0 | 0.004 | 0.082 | 0.002 | 0.006 | 0.525 | 0.002 | 679 | 31.7 |
| 3.2 | 0.004 | 0.073 | 0.001 | 0.005 | 0.448 | 0.002 | 580 | 27.1 |
| 3.4 | 0.002 | 0.055 | 0.001 | 0.004 | 0.307 | 0.001 | 480 | 22.4 |
| 3.6 | 0.001 | 0.060 | 0.001 | 0.004 | 0.317 | 0.001 | 409 | 19.1 |
| 3.8 | 0.000 | 0.053 | 0.001 | 0.004 | 0.272 | 0.001 | 325 | 15.2 |
| 4.0 | 0.000 | 0.028 | 0.000 | 0.002 | 0.139 | 0.000 | 204 | 9.54 |
| 4.2 | 0.000 | 0.008 | 0.000 | 0.001 | 0.039 | 0.000 | 91.9 | 4.3 |
| 4.4 | 0.000 | 0.001 | 0.000 | 0.000 | 0.003 | 0.000 | 27.9 | 1.31 |
| 5.8 | 0.000 | 0.000 | 0.000 | 0.000 | 0.000 | 0.000 | 12.6 | 0.819 |
| 6.0 | 0.010 | 0.000 | 0.000 | 0.003 | 0.002 | 0.000 | 56.6 | 3.67 |
| 6.2 | 0.077 | 0.000 | 0.000 | 0.018 | 0.018 | 0.000 | 166 | 10.7 |
| 6.4 | 0.240 | 0.000 | 0.000 | 0.044 | 0.055 | 0.001 | 334 | 21.5 |
| 6.6 | 0.429 | 0.000 | 0.000 | 0.048 | 0.093 | 0.003 | 472 | 30.4 |
| 6.8 | 0.500 | 0.000 | 0.000 | 0.029 | 0.105 | 0.005 | 458 | 29.5 |
| 7.0 | 0.202 | 0.000 | 0.000 | 0.007 | 0.042 | 0.002 | 286 | 18.4 |
| 7.2 | 0.018 | 0.000 | 0.000 | 0.001 | 0.004 | 0.000 | 107 | 6.92 |
| 11.8 | 0.000 | 0.000 | 0.000 | 0.001 | 0.000 | 0.000 | 70.8 | 4.84 |
| 12.0 | 0.000 | 0.000 | 0.000 | 0.053 | 0.000 | 0.000 | 332 | 22.7 |
| 12.2 | 0.002 | 0.002 | 0.002 | 0.631 | 0.001 | 0.000 | 888 | 60.9 |
| 12.4 | 0.006 | 0.008 | 0.005 | 1.687 | 0.002 | 0.000 | 1400 | 96.1 |
| 12.6 | 0.012 | 0.008 | 0.002 | 1.383 | 0.002 | 0.000 | 1370 | 94.3 |
| 12.8 | 0.017 | 0.003 | 0.000 | 0.652 | 0.002 | 0.000 | 916 | 63 |
| 13.0 | 0.014 | 0.001 | 0.000 | 0.306 | 0.001 | 0.000 | 467 | 32.2 |
| 13.2 | 0.005 | 0.000 | 0.000 | 0.090 | 0.000 | 0.000 | 190 | 13.1 |
| 13.4 | 0.001 | 0.000 | 0.000 | 0.009 | 0.000 | 0.000 | 57.2 | 3.95 |
| 21.2 | 0.000 | 0.000 | 0.001 | 0.000 | 0.000 | 0.000 | 688 | 9.06 |
| 21.4 | 0.000 | 0.000 | 0.087 | 0.000 | 0.000 | 0.000 | 3800 | 50.1 |
| 21.6 | 0.000 | 0.000 | 2.048 | 0.000 | 0.000 | 0.000 | 11400 | 150 |
| 21.8 | 0.000 | 0.000 | 8.128 | 0.001 | 0.001 | 0.000 | 18300 | 241 |
| 22.0 | 0.000 | 0.000 | 5.465 | 0.001 | 0.000 | 0.000 | 16000 | 210 |
| 22.2 | 0.000 | 0.000 | 0.623 | 0.000 | 0.000 | 0.000 | 7510 | 98.9 |
| 22.4 | 0.000 | 0.000 | 0.012 | 0.000 | 0.000 | 0.000 | 1910 | 25.2 |

The peaks at 1.5 keV are below. A peak's place in LAK is the energy that has the same share of the electrons above it.

| Phase | Binding energy (eV) | In LAK (eV) | Height (b/eV per atom) | Made of |
| --- | --- | --- | --- | --- |
| SnI2 | 0.5 ± <0.1 | 0.5 | 559 | I p 76%, Sn s 22% |
| SnI2 | 1.8 ± 0.1 | 1.9 | 1130 | I p 93% |
| SnI2 | 6.7 ± 0.1 | 6.8 | 489 | Sn s 73%, I p 19% |
| SnI2 | 12.5 ± <0.1 | 12.5 | 1470 | I s 98% |
| SnI2 | 21.9 ± 0.2 | 22.1 | 18500 | Sn d 100% |

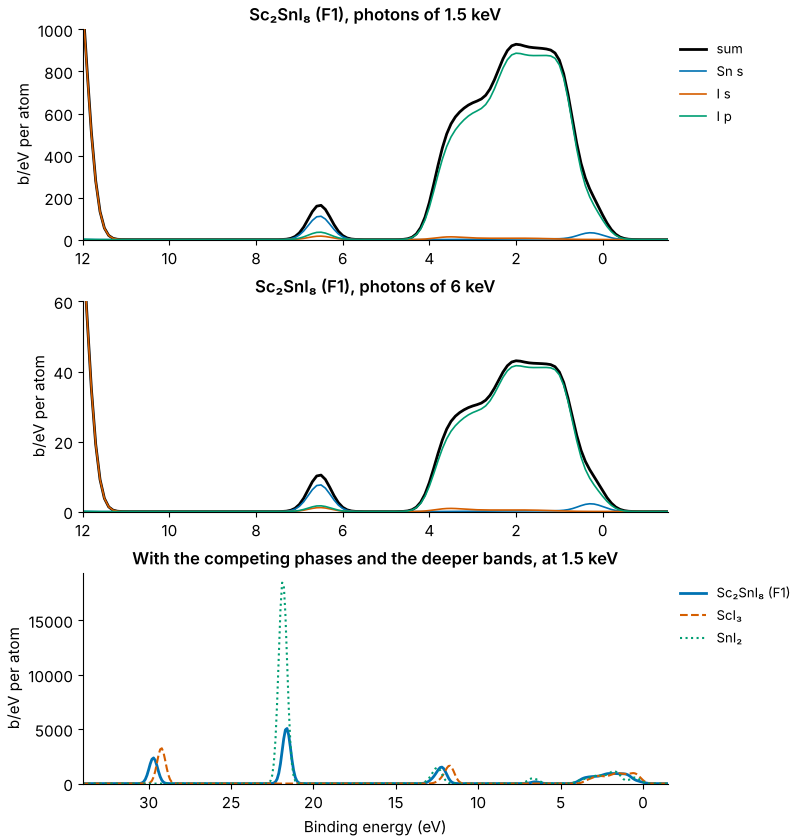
The valence photoemission of Sc2SnI8 (F1) in r²SCAN without spin–orbit coupling, by orbital at two photon energies, and beside its competing phases. Each crystal's energies are counted from its own valence top, or Fermi level if it has no gap, and lines are drawn 0.6 eV wide. The first two panels are scaled to the upper band, so a deeper peak may run off them.

## Wall times

Each is the whole time from the start to the converged result. Like runs can differ several times over from one machine to another.

```
VASP, r²SCAN, valence states, Sc2SnI8 (F1-1), 22 atoms, 500 eV, 4×4×2 k-points: 8.3 min on 16 virtual CPU cores (AMD EPYC)
VASP, LAK, valence states, Sc2SnI8 (F1-1), 22 atoms, 500 eV, 4×4×2 k-points: 10.7 min on 16 virtual CPU cores (Intel(R) Xeon(R) Processor @ 2.80GHz)
VASP, r²SCAN, valence states, ScI3, 8 atoms, 500 eV, 5×5×4 k-points: 1.9 min on 16 virtual CPU cores (Intel(R) Xeon(R) Processor @ 2.80GHz)
VASP, LAK, valence states, ScI3, 8 atoms, 500 eV, 5×5×4 k-points: 2.0 min on 16 virtual CPU cores (Intel(R) Xeon(R) Processor @ 2.80GHz)
VASP, r²SCAN, valence states, SnI2, 30 atoms, 500 eV, 7×7×1 k-points: 114.7 min on 16 virtual CPU cores (Intel(R) Xeon(R) Processor)
VASP, LAK, valence states, SnI2, 30 atoms, 500 eV, 7×7×1 k-points: 130.4 min on 16 virtual CPU cores (AMD EPYC)
```
